# Adsorption of small molecules: BaZn3Au5, polymorph S248

BaZn3Au5 is treated as an alloy, with no charges.

## Set-up

The slabs are cut from polymorph S248, as DFT relaxed it. Its indices are those of the surface energies.

The adsorption energy is E = E_both − E_slab − E_molecule, which is negative where the molecule binds. It bears on how the crystal takes to air, and on its use as a sensor or a catalyst.

The face is (100), on its best cut. It is the upper side of the (100) slab, whose other side differs and isn't searched. It is in a slab of 54 atoms whose surface cell is 7.37 by 9.14 Å at 79.8°, with one molecule in it. The sites are searched in PET-MAD, an open machine-learned potential trained on r²SCAN, with the D3 dispersion correction added. In each try the molecule is turned at random, lowered at a random place until it touches, and relaxed together with 15 of the slab's atoms. Those over 4 Å under the top are held. Water is also started split, as OH and H. A molecule counts as split if its own bonds have changed. After each try the molecule is taken away and the face relaxed again. If that lies over 0.05 eV under the clean face, the molecule has also set off a change of the face, and E_slab is the changed face's energy. A try doesn't count if it gains over 6 eV, if it only swaps an H with the slab, or if the molecule or a piece of it ends over 4.5 Å from the slab.

## The search

PET-MAD returned −177.3238 eV for the clean slab, and the following for the molecules alone.

| Molecule | Energy (eV) | Bonds (Å) |
| --- | --- | --- |
| H₂O | −15.3019 | O–H 0.96, O–H 0.96 |
| CO₂ | −24.7570 | C–O 1.16, C–O 1.16 |
| CO | −16.0395 | O–C 1.13 |
| NH₃ | −20.7768 | N–H 1.01, N–H 1.01, N–H 1.01 |

### H₂O

The contacts are the shortest distance from each of the molecule's elements to the slab, and name the molecule's atom first. The height is its mean above the face's outermost atom.

| Started | Ended | Energy (eV) | E_slab (eV) | Adsorption energy (eV) | Its bonds (Å) | Closest contacts (Å) | Height (Å) | Face's largest move (Å) | Counts |
| --- | --- | --- | --- | --- | --- | --- | --- | --- | --- |
| split | split | −193.6564 | −177.3238 | −1.031 | O–H 0.96 | H–Au 1.78, O–Zn 1.96 | 1.10 | 0.92 | yes |
| whole | whole | −193.5862 | −177.3238 | −0.960 | O–H 0.97, O–H 0.98 | H–Au 2.46, O–Ba 2.75 | 0.95 | 0.32 | yes |
| whole | whole | −193.5848 | −177.3238 | −0.959 | O–H 0.97, O–H 0.98 | H–Au 2.48, O–Ba 2.76 | 1.00 | 0.17 | yes |
| split | split | −193.5470 | −177.3238 | −0.921 | O–H 0.96 | H–Au 1.72, O–Zn 1.97 | 1.41 | 1.10 | yes |
| split | split | −193.5068 | −177.3238 | −0.881 | O–H 0.96 | H–Au 1.70, O–Zn 1.95 | 0.73 | 0.86 | yes |
| whole | whole | −193.5019 | −177.3238 | −0.876 | O–H 0.97, O–H 0.97 | H–Au 2.73, O–Ba 2.75 | 1.32 | 0.29 | yes |
| whole | whole | −193.5006 | −177.3238 | −0.875 | O–H 0.97, O–H 0.97 | O–Ba 2.75, H–Zn 2.77 | 1.42 | 0.29 | yes |
| whole | whole | −193.4953 | −177.3238 | −0.870 | O–H 0.97, O–H 0.98 | H–Au 2.69, O–Ba 2.76 | 1.48 | 0.28 | yes |
| whole | whole | −193.4946 | −177.3238 | −0.869 | O–H 0.96, O–H 0.98 | H–Au 2.54, O–Ba 2.77 | 1.56 | 0.38 | yes |
| whole | whole | −193.4935 | −177.3238 | −0.868 | O–H 0.96, O–H 0.98 | H–Au 2.57, O–Ba 2.78 | 1.65 | 0.18 | yes |
| whole | whole | −193.4920 | −177.3238 | −0.866 | O–H 0.96, O–H 0.98 | H–Au 2.62, O–Ba 2.78 | 1.64 | 0.22 | yes |
| whole | whole | −193.4890 | −177.3238 | −0.863 | O–H 0.96, O–H 0.98 | H–Au 2.60, O–Ba 2.76 | 1.72 | 0.34 | yes |
| whole | whole | −193.4818 | −177.3238 | −0.856 | O–H 0.97, O–H 0.97 | H–Au 2.72, O–Ba 2.78 | 1.75 | 0.16 | yes |
| whole | whole | −193.4701 | −177.3238 | −0.844 | O–H 0.96, O–H 0.98 | H–Au 2.68, O–Ba 2.73 | 1.98 | 0.14 | yes |
| whole | whole | −193.4650 | −177.3238 | −0.839 | O–H 0.96, O–H 0.98 | H–Au 2.40, O–Ba 2.74 | 1.92 | 0.23 | yes |
| split | split | −193.4503 | −177.3238 | −0.825 | O–H 0.96 | H–Au 1.64, O–Zn 1.96 | 1.20 | 1.21 | yes |
| split | split | −193.4266 | −177.3238 | −0.801 | O–H 0.96 | H–Au 1.64, O–Zn 1.97 | 0.89 | 0.53 | yes |
| split | split | −193.0955 | −177.3238 | −0.470 | O–H 0.96 | H–Au 1.74, O–Ba 2.22 | 1.70 | 0.56 | yes |
| split | split | −193.0707 | −177.3238 | −0.445 | O–H 0.96 | H–Au 1.76, O–Ba 2.22 | 1.60 | 0.59 | yes |
| split | split | −193.0624 | −177.3238 | −0.437 | O–H 0.96 | H–Au 1.76, O–Ba 2.22 | 1.52 | 0.58 | yes |
| split | split | −193.0539 | −177.3238 | −0.428 | O–H 0.96 | H–Au 1.75, O–Ba 2.29 | 1.01 | 0.77 | yes |
| whole | whole | −192.9438 | −177.3238 | −0.318 | O–H 0.96, O–H 0.97 | H–Au 2.66, O–Au 3.46 | 2.43 | 0.18 | yes |
| split | split | −192.9301 | −177.3238 | −0.304 | O–H 0.96 | H–Au 1.78, O–Ba 2.26 | 1.16 | 0.43 | yes |
| whole | whole | −192.9184 | −177.3238 | −0.293 | O–H 0.96, O–H 0.97 | H–Au 2.62, O–Au 3.30 | 2.41 | 0.14 | yes |
| split | split | −192.9005 | −177.3238 | −0.275 | O–H 0.96 | H–Au 1.78, O–Ba 2.24 | 1.27 | 0.52 | yes |
| split | split | −192.8523 | −177.3238 | −0.227 | O–H 0.96 | H–Au 1.85, O–Ba 2.29 | 1.01 | 0.39 | yes |
| split | split | −191.7146 | −177.3238 | 0.911 | O–H 0.97 | H–Au 1.72, O–Au 2.28 | 0.82 | 0.45 | yes |
| split | split | −191.5967 | −177.3238 | 1.029 | O–H 0.96 | H–Au 1.75, O–Au 2.22 | 0.89 | 1.02 | yes |

### CO₂

| Started | Ended | Energy (eV) | E_slab (eV) | Adsorption energy (eV) | Its bonds (Å) | Closest contacts (Å) | Height (Å) | Face's largest move (Å) | Counts |
| --- | --- | --- | --- | --- | --- | --- | --- | --- | --- |
| whole | whole | −202.7236 | −177.3238 | −0.643 | C–O 1.16, C–O 1.16 | O–Ba 3.19, C–Au 3.27 | 1.89 | 0.09 | yes |
| whole | whole | −202.6736 | −177.3238 | −0.593 | C–O 1.15, C–O 1.17 | O–Ba 2.92, C–Zn 3.61 | 2.27 | 0.19 | yes |
| whole | whole | −202.6624 | −177.3238 | −0.582 | C–O 1.15, C–O 1.17 | O–Ba 2.96, C–Au 3.53 | 2.61 | 0.18 | yes |
| whole | whole | −202.6507 | −177.3238 | −0.570 | C–O 1.15, C–O 1.17 | O–Ba 2.94, C–Au 3.61 | 2.90 | 0.14 | yes |
| whole | whole | −202.6500 | −177.3238 | −0.569 | C–O 1.15, C–O 1.17 | O–Ba 2.96, C–Au 3.58 | 2.82 | 0.12 | yes |
| whole | whole | −202.6431 | −177.3238 | −0.562 | C–O 1.15, C–O 1.17 | O–Ba 2.94, C–Au 3.39 | 2.58 | 0.20 | yes |
| whole | whole | −202.6287 | −177.3238 | −0.548 | C–O 1.16, C–O 1.17 | O–Ba 3.01, C–Au 3.52 | 2.64 | 0.11 | yes |
| whole | whole | −202.5841 | −177.3238 | −0.503 | C–O 1.16, C–O 1.17 | O–Ba 3.22, C–Ba 4.22 | 3.57 | 0.10 | yes |
| whole | whole | −202.4997 | −177.3238 | −0.419 | C–O 1.16, C–O 1.17 | O–Ba 2.99, C–Ba 4.01 | 3.66 | 0.08 | yes |
| whole | whole | −202.4977 | −177.3238 | −0.417 | C–O 1.16, C–O 1.17 | O–Au 4.30, C–Au 4.32 | 3.45 | 0.17 | yes |
| whole | whole | −202.4667 | −177.3238 | −0.386 | C–O 1.16, C–O 1.16 | O–Au 3.52, C–Au 3.68 | 2.86 | 0.17 | yes |
| whole | whole | −202.4529 | −177.3238 | −0.372 | C–O 1.16, C–O 1.17 | O–Au 4.42, C–Au 4.81 | 3.84 | 0.17 | yes |
| whole | whole | −202.4522 | −177.3238 | −0.371 | C–O 1.16, C–O 1.17 | O–Zn 4.82, C–Au 5.63 | 4.47 | 0.23 | no: it left the face |
| whole | whole | −202.4377 | −177.3238 | −0.357 | C–O 1.16, C–O 1.16 | O–Au 3.59, C–Au 3.73 | 3.02 | 0.17 | yes |

### CO

| Started | Ended | Energy (eV) | E_slab (eV) | Adsorption energy (eV) | Its bonds (Å) | Closest contacts (Å) | Height (Å) | Face's largest move (Å) | Counts |
| --- | --- | --- | --- | --- | --- | --- | --- | --- | --- |
| whole | whole | −193.8099 | −177.3238 | −0.447 | O–C 1.14 | C–Au 1.99, O–Au 3.13 | 2.35 | 0.50 | yes |
| whole | whole | −193.7727 | −177.3238 | −0.409 | O–C 1.14 | C–Au 2.88, O–Au 3.46 | 1.72 | 0.13 | yes |
| whole | whole | −193.7685 | −177.3238 | −0.405 | O–C 1.14 | C–Au 2.99, O–Au 3.55 | 1.91 | 0.09 | yes |
| whole | whole | −193.7630 | −177.3238 | −0.400 | O–C 1.16 | C–Au 2.06, O–Ba 2.97 | 1.85 | 0.26 | yes |
| whole | whole | −193.7613 | −177.3238 | −0.398 | O–C 1.13 | C–Au 3.09, O–Au 3.69 | 2.36 | 0.13 | yes |
| whole | whole | −193.7560 | −177.3238 | −0.393 | O–C 1.13 | C–Au 3.09, O–Au 3.69 | 2.38 | 0.19 | yes |
| whole | whole | −193.7385 | −177.3238 | −0.375 | O–C 1.13 | C–Ba 3.08, O–Au 3.71 | 2.56 | 0.11 | yes |
| whole | whole | −193.7373 | −177.3238 | −0.374 | O–C 1.13 | C–Au 2.96, O–Au 3.54 | 2.38 | 0.13 | yes |
| whole | whole | −193.7257 | −177.3238 | −0.362 | O–C 1.13 | C–Ba 3.16, O–Zn 3.91 | 2.36 | 0.09 | yes |
| whole | whole | −193.6710 | −177.3238 | −0.308 | O–C 1.15 | C–Au 2.68, O–Ba 3.01 | 1.45 | 0.11 | yes |
| whole | whole | −193.6280 | −177.3238 | −0.265 | O–C 1.15 | C–Au 2.82, O–Ba 3.01 | 2.31 | 0.10 | yes |
| whole | whole | −193.5930 | −177.3238 | −0.230 | O–C 1.14 | O–Ba 3.16, C–Au 3.35 | 2.33 | 0.14 | yes |
| whole | whole | −193.5215 | −177.3238 | −0.158 | O–C 1.13 | C–Au 3.38, O–Au 3.59 | 2.72 | 0.13 | yes |
| whole | whole | −193.5162 | −177.3238 | −0.153 | O–C 1.13 | C–Au 3.65, O–Au 3.91 | 2.95 | 0.10 | yes |

### NH₃

| Started | Ended | Energy (eV) | E_slab (eV) | Adsorption energy (eV) | Its bonds (Å) | Closest contacts (Å) | Height (Å) | Face's largest move (Å) | Counts |
| --- | --- | --- | --- | --- | --- | --- | --- | --- | --- |
| whole | whole | −199.0349 | −177.3238 | −0.934 | N–H 1.01, N–H 1.01, N–H 1.02 | N–Ba 2.89, H–Au 2.94 | 1.92 | 0.11 | yes |
| whole | whole | −199.0099 | −177.3238 | −0.909 | N–H 1.01, N–H 1.01, N–H 1.02 | N–Ba 2.90, H–Au 2.91 | 2.20 | 0.13 | yes |
| whole | whole | −199.0065 | −177.3238 | −0.906 | N–H 1.01, N–H 1.01, N–H 1.02 | H–Au 2.84, N–Ba 2.87 | 2.15 | 0.29 | yes |
| whole | whole | −199.0063 | −177.3238 | −0.906 | N–H 1.01, N–H 1.02, N–H 1.02 | H–Au 2.77, N–Ba 2.92 | 2.01 | 0.17 | yes |
| whole | whole | −199.0048 | −177.3238 | −0.904 | N–H 1.01, N–H 1.01, N–H 1.02 | H–Au 2.81, N–Ba 2.89 | 2.23 | 0.21 | yes |
| whole | whole | −198.9904 | −177.3238 | −0.890 | N–H 1.01, N–H 1.02, N–H 1.02 | N–Ba 2.89, H–Au 2.92 | 2.14 | 0.17 | yes |
| whole | whole | −198.9891 | −177.3238 | −0.888 | N–H 1.01, N–H 1.02, N–H 1.02 | N–Ba 2.90, H–Zn 2.97 | 1.97 | 0.26 | yes |
| whole | whole | −198.9836 | −177.3238 | −0.883 | N–H 1.01, N–H 1.02, N–H 1.02 | H–Au 2.80, N–Ba 2.91 | 2.37 | 0.19 | yes |
| whole | whole | −198.9821 | −177.3238 | −0.881 | N–H 1.01, N–H 1.02, N–H 1.02 | H–Au 2.86, N–Ba 2.90 | 2.27 | 0.15 | yes |
| whole | whole | −198.9565 | −177.3238 | −0.856 | N–H 1.01, N–H 1.02, N–H 1.02 | N–Ba 2.90, H–Au 3.13 | 2.36 | 0.12 | yes |
| whole | whole | −198.9560 | −177.3238 | −0.855 | N–H 1.01, N–H 1.02, N–H 1.02 | H–Au 2.87, N–Ba 2.92 | 2.22 | 0.21 | yes |
| whole | whole | −198.6644 | −177.3238 | −0.564 | N–H 1.01, N–H 1.01, N–H 1.02 | N–Zn 2.15, H–Zn 2.58 | 2.10 | 0.48 | yes |
| whole | whole | −198.5845 | −177.3238 | −0.484 | N–H 1.01, N–H 1.01, N–H 1.01 | N–Zn 2.16, H–Zn 2.56 | 2.33 | 0.75 | yes |
| whole | whole | −198.4080 | −177.3238 | −0.307 | N–H 1.01, N–H 1.01, N–H 1.01 | N–Au 2.60, H–Au 2.85 | 2.35 | 0.23 | yes |

For the most strongly bound try, H₂O, split, E = −193.6564 − (−177.3238) − (−15.3019) = −1.031 eV. The whole search took 5 minutes on a machine with 60 CPU cores.

## Result

| Molecule | PET-MAD (eV) | Closest contacts (Å) |
| --- | --- | --- |
| H₂O, split | −1.03 | H–Au 1.78, O–Zn 1.96 |
| H₂O | −0.96 | H–Au 2.46, O–Ba 2.75 |
| NH₃ | −0.93 | N–Ba 2.89, H–Au 2.94 |
| CO₂ | −0.64 | O–Ba 3.19, C–Au 3.27 |
| CO | −0.45 | C–Au 1.99, O–Au 3.13 |

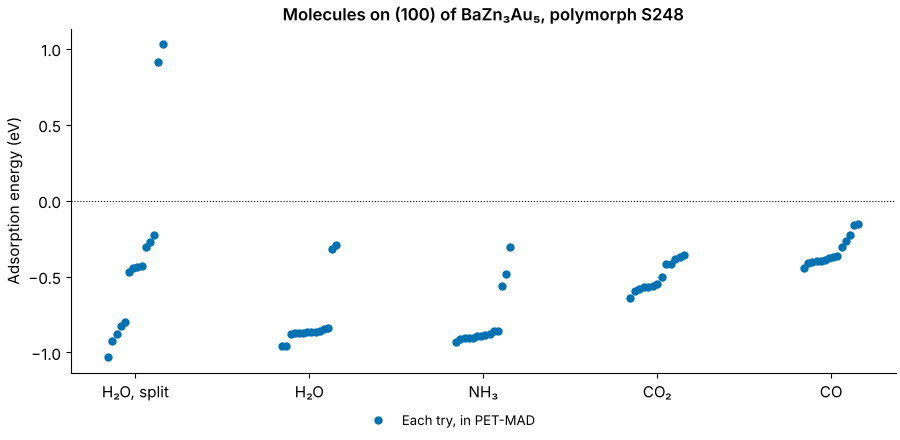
The adsorption energy at the end of each try that counts. Below zero the molecule is bound.

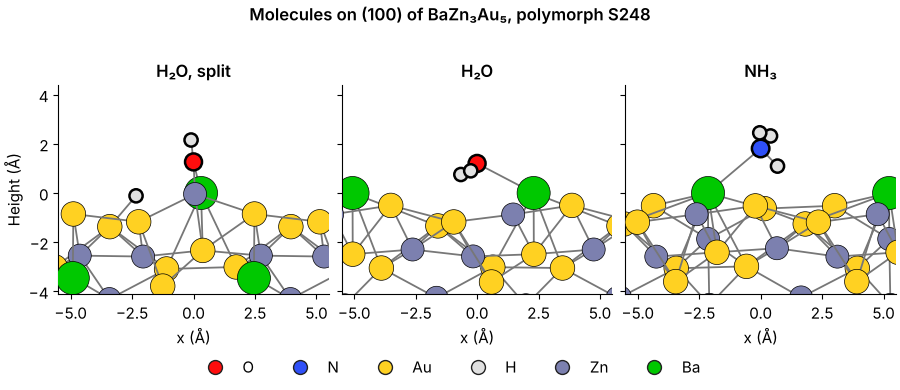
The geometries of the most strongly bound molecules in PET-MAD, seen along y, with a slice of the slab 7.2 Å deep. The molecule's atoms have heavy outlines and are drawn in front, and heights are from the face's outermost atom, which can lie outside the slice.

## Limits

These are static energies at 0 K for one molecule in each cell, with no zero-point energy or entropy. No barrier to splitting was calculated, and a search from random starts can miss the lowest site. Molecules with a spin, such as O₂, were left out, as PET-MAD has none. CO₂ was only started straight, and its lowest try stayed nearly so. Bent and bonded to the face, it might bind far more strongly. A try of CO₂ that ended 4.8 Å from the slab still has −0.37 eV, so PET-MAD probably overbinds this molecule by about that much. Spin–orbit coupling is left out, though it is strong in Au. No try has a value in DFT, so these have no error bar.

Further known sources of error: a numerical error that none of the above covers.
